# Polymorphs under pressure: Ba5MgZnFeAgBr18, polymorph F1

DFT here is VASP in r²SCAN+rVV10.

The nominal charges in Ba5MgZnFeAgBr18 are Ba +2, Mg +2, Zn +2, Fe +2, Ag +2 and Br -1.

## The polymorphs of Ba5MgZnFeAgBr18 under pressure

Pressure favours the denser polymorph, since its free energy rises at a rate equal to its volume. All are counted from F1, which has the lowest free energy at 300 K among those calculated in DFT, though it need not have the lowest static energy. To first order, one that lies ΔF above it and differs in volume by ΔV overtakes it at P = −ΔF/ΔV, where one GPa times one Å³ is 6.2415 meV. The static energy ΔE gives a second estimate, without vibrations or the orderings' entropy.

No new runs are needed for this. A static energy is that of the polymorph's lowest state, as it was relaxed for the ranking in r²SCAN+rVV10 without a U and with spins started parallel, with no spin–orbit coupling, and a volume is the mean over its states by their shares at 300 K. The free energies are those of the polymorphs' ranking, which adds the learned potential's harmonic vibrations and the orderings' entropy to DFT's energies. A relaxation settles a volume only roughly, so a ΔV within a chosen 0.5%, here 0.154 Å³/atom, is taken to leave the crossing unresolved.

| polymorph | volume (Å³/atom) | ΔV (Å³/atom) | ΔF at 300 K (meV/atom) | static ΔE (meV/atom) | crossing at 300 K (GPa) | static crossing (GPa) |
| --- | --- | --- | --- | --- | --- | --- |
| F1 | 30.866 | 0.000 | 0.00 | 0.00 | — | — |
| S23 | 31.193 | +0.327 | +4.22 | +5.36 | none | none |
| S32 | 31.581 | +0.715 | +5.86 | +7.54 | none | none |
| S40 | 32.065 | +1.199 | +5.94 | +7.73 | none | none |
| F2 | 31.499 | +0.633 | +6.41 | +5.55 | none | none |
| F2-5 | 31.290 | +0.424 | +8.52 | +7.69 | none | none |
| S28 | 31.488 | +0.622 | +9.10 | +8.07 | none | none |
| S147 | 31.637 | +0.771 | +9.44 | +12.31 | none | none |
| S43 | 31.437 | +0.571 | +9.71 | +8.99 | none | none |
| S193 | 32.657 | +1.791 | +9.84 | +13.55 | none | none |
| S104 | 32.310 | +1.444 | +11.18 | +12.54 | none | none |
| S361 | 31.851 | +0.985 | +11.51 | +15.12 | none | none |
| S388 | 32.471 | +1.605 | +14.93 | +17.95 | none | none |
| S583 | 32.221 | +1.355 | +15.75 | +19.00 | none | none |
| S337 | 33.224 | +2.358 | +18.49 | +19.79 | none | none |
| F4-1 | 33.022 | +2.156 | +28.67 | +32.81 | none | none |

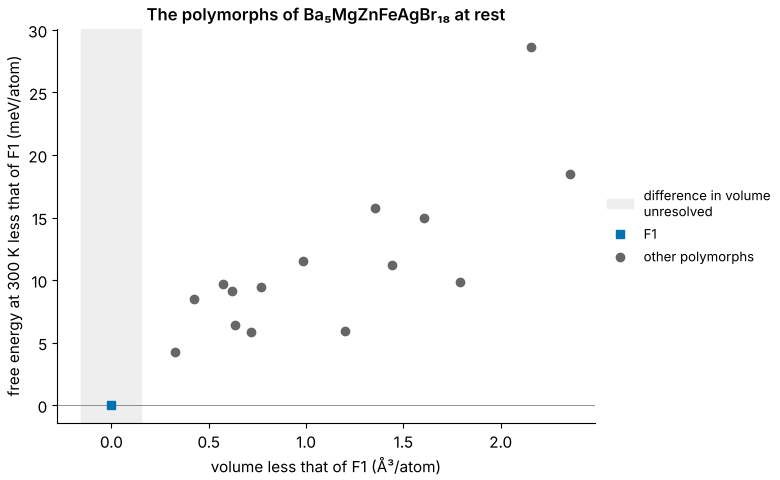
Each polymorph's free energy at 300 K against its static volume, both counted from those of F1. Pressure favours the points to the left.

First order neglects that two polymorphs may compress differently, so it holds only at a pressure that is small beside the bulk modulus. That of F1 is 20.9 GPa, and the order is followed to a fifth of it, 4.2 GPa. No polymorph that is more than 0.5% denser overtakes F1 at 300 K up to 4.2 GPa.

### How far to trust it

The thermal terms are the learned potential's and harmonic, which is poor for a polymorph with soft modes, and nothing here measures their error. The volumes are static ones at rest, so thermal expansion is left out. Only polymorphs that were calculated in DFT are compared, so a denser one that is high at rest would be missed, and so would decomposition into other compounds. The first-order comparison has no U, whose effect on that order wasn't calculated.
